# Raman spectra of a single crystal: Ca2GaBr3O10, polymorph S15

The nominal charges in Ca2GaBr3O10 are Ca +2, Ga +1, Br +5 and O -2.

The modes are from r²SCAN+rVV10, and the response to a field from HSE06, in our DFT code. The log of the vibrations tells of the spins. In the relaxation for the vibrations an atom moved by 0.73 Å, so this structure differs from the one that VASP relaxed.

A single crystal shows a mode's Raman tensor entry by entry. With the laser polarised along i and the analyser along j, a line's area goes as the square of the entry ij, summed over a degenerate mode's partners, times (ν₀ − ν)⁴ (n + 1)/ν, as in a powder. The tensors are those calculated for the Raman spectrum, in the Cartesian axes of the relaxed cell, and are printed in its log.

The largest area is that of the mode at 24 cm⁻¹ (A) in the geometry zz, where the squared entry is 0.1960 Å⁴/amu. With that as 100, at 532 nm and 300 K, the areas are:

| cm⁻¹ | Symmetry | xx | yy | zz | yz | xz | xy |
| --- | --- | --- | --- | --- | --- | --- | --- |
| 22.1 | A | 6.7 | 14.9 | 1.4 | 1.6 | 1.8 | 1.1 |
| 24.0 | A | 0.5 | 62.5 | 100.0 | 10.1 | 0.5 | 8.8 |
| 27.8 | A | 0.0 | 6.8 | 3.5 | 0.4 | 0.0 | 0.4 |
| 30.0 | A | 0.0 | 20.3 | 71.7 | 1.2 | 0.0 | 0.4 |
| 33.9 | A | 0.0 | 0.5 | 1.1 | 1.5 | 10.0 | 0.2 |
| 34.7 | A | 0.0 | 0.4 | 7.5 | 0.6 | 1.6 | 2.0 |
| 36.2 | A | 3.8 | 1.7 | 11.3 | 0.0 | 0.3 | 0.0 |
| 40.4 | A | 4.6 | 0.4 | 9.1 | 1.0 | 2.5 | 1.7 |
| 41.1 | A | 2.7 | 7.3 | 2.5 | 0.4 | 0.1 | 0.2 |
| 45.1 | A | 0.4 | 0.4 | 2.2 | 0.1 | 0.2 | 1.8 |
| 47.4 | A | 0.0 | 0.2 | 1.3 | 0.2 | 0.6 | 0.3 |
| 49.3 | A | 0.5 | 0.1 | 0.3 | 0.7 | 1.6 | 0.0 |
| 51.4 | A | 0.0 | 3.3 | 10.3 | 0.5 | 0.8 | 0.8 |
| 55.1 | A | 0.0 | 1.8 | 6.3 | 0.1 | 3.3 | 0.5 |
| 56.6 | A | 1.2 | 1.8 | 3.7 | 0.1 | 0.0 | 0.1 |
| 57.5 | A | 3.9 | 0.9 | 5.0 | 2.4 | 0.2 | 6.6 |
| 61.5 | A | 0.1 | 0.6 | 0.2 | 0.0 | 0.3 | 0.4 |
| 64.2 | A | 0.4 | 1.8 | 1.2 | 0.0 | 0.4 | 0.2 |
| 64.4 | A | 0.1 | 2.3 | 9.8 | 0.4 | 0.3 | 0.7 |
| 66.6 | A | 1.2 | 0.4 | 0.1 | 0.0 | 0.1 | 3.1 |
| 68.3 | A | 0.6 | 1.0 | 1.2 | 0.9 | 0.3 | 0.8 |
| 70.2 | A | 0.1 | 0.0 | 4.4 | 0.3 | 2.2 | 2.3 |
| 70.4 | A | 0.5 | 5.9 | 21.4 | 1.7 | 3.9 | 0.1 |
| 72.1 | A | 1.2 | 0.0 | 1.3 | 0.6 | 2.7 | 0.0 |
| 73.8 | A | 0.2 | 1.3 | 13.7 | 0.1 | 1.9 | 0.0 |
| 75.7 | A | 0.1 | 0.1 | 2.3 | 1.8 | 0.2 | 1.4 |
| 77.1 | A | 1.1 | 0.0 | 4.8 | 0.3 | 0.6 | 0.0 |
| 78.5 | A | 3.7 | 2.8 | 0.0 | 0.6 | 0.4 | 1.6 |
| 81.6 | A | 0.0 | 1.9 | 6.1 | 0.0 | 2.6 | 0.6 |
| 82.1 | A | 0.4 | 0.3 | 0.0 | 1.1 | 1.0 | 2.4 |
| 84.6 | A | 0.3 | 0.3 | 1.1 | 0.1 | 0.0 | 0.3 |
| 86.9 | A | 0.1 | 1.8 | 8.6 | 1.2 | 0.0 | 0.1 |
| 89.2 | A | 0.7 | 0.5 | 1.1 | 0.8 | 1.4 | 0.3 |
| 90.4 | A | 0.4 | 0.9 | 0.6 | 3.1 | 1.6 | 1.0 |
| 91.0 | A | 0.5 | 4.4 | 15.2 | 4.1 | 0.8 | 0.9 |
| 92.6 | A | 0.4 | 2.0 | 3.4 | 1.1 | 0.1 | 0.6 |
| 95.7 | A | 0.0 | 0.7 | 2.8 | 0.0 | 0.1 | 3.1 |
| 96.9 | A | 0.1 | 0.4 | 0.5 | 0.3 | 0.1 | 0.1 |
| 97.9 | A | 0.1 | 1.7 | 0.8 | 0.5 | 0.2 | 0.2 |
| 99.5 | A | 0.1 | 3.2 | 2.9 | 0.8 | 0.5 | 0.0 |
| 101.5 | A | 0.7 | 0.3 | 2.9 | 0.1 | 0.1 | 0.0 |
| 102.3 | A | 0.4 | 0.2 | 0.8 | 0.1 | 0.8 | 0.2 |
| 103.7 | A | 0.0 | 1.0 | 0.1 | 0.0 | 0.0 | 0.0 |
| 104.3 | A | 0.0 | 0.6 | 0.0 | 0.0 | 0.0 | 0.5 |
| 105.8 | A | 0.0 | 0.1 | 0.1 | 0.0 | 0.3 | 0.2 |
| 108.7 | A | 0.0 | 2.4 | 3.9 | 0.0 | 0.1 | 0.7 |
| 110.4 | A | 0.3 | 0.3 | 0.2 | 0.1 | 2.6 | 0.3 |
| 112.6 | A | 1.9 | 0.2 | 1.1 | 0.0 | 0.6 | 0.3 |
| 113.8 | A | 1.3 | 5.8 | 0.0 | 0.2 | 3.6 | 0.1 |
| 115.5 | A | 0.0 | 0.7 | 17.4 | 0.9 | 1.3 | 0.1 |
| 116.3 | A | 0.1 | 0.0 | 0.2 | 0.2 | 2.3 | 5.4 |
| 117.6 | A | 0.1 | 0.9 | 11.0 | 0.0 | 0.6 | 0.3 |
| 119.4 | A | 0.2 | 0.6 | 0.8 | 0.2 | 1.0 | 0.0 |
| 120.3 | A | 0.3 | 1.2 | 0.2 | 0.1 | 0.1 | 0.0 |
| 122.6 | A | 0.1 | 0.5 | 1.7 | 0.1 | 0.0 | 0.1 |
| 125.2 | A | 0.1 | 2.8 | 6.6 | 0.8 | 0.1 | 0.8 |
| 134.7 | A | 0.0 | 0.6 | 1.8 | 0.5 | 0.0 | 0.1 |
| 137.1 | A | 0.0 | 0.0 | 0.0 | 0.0 | 0.0 | 0.0 |
| 148.4 | A | 0.0 | 0.6 | 0.0 | 0.0 | 0.0 | 0.0 |
| 159.4 | A | 0.9 | 1.1 | 1.5 | 0.0 | 0.1 | 0.0 |
| 166.8 | A | 0.0 | 0.0 | 0.0 | 0.0 | 0.0 | 0.0 |
| 180.1 | A | 0.1 | 0.1 | 0.0 | 0.0 | 0.0 | 0.0 |
| 183.8 | A | 0.0 | 0.0 | 0.1 | 0.0 | 0.0 | 0.2 |
| 186.2 | A | 0.0 | 0.3 | 0.7 | 0.0 | 0.0 | 0.0 |
| 201.4 | A | 0.2 | 0.4 | 0.5 | 0.0 | 0.1 | 0.0 |
| 213.8 | A | 0.0 | 0.0 | 0.1 | 0.0 | 0.0 | 0.0 |
| 218.0 | A | 0.1 | 1.6 | 1.6 | 0.0 | 0.0 | 0.0 |
| 230.6 | A | 1.0 | 0.4 | 3.1 | 0.0 | 0.0 | 0.0 |
| 231.8 | A | 0.0 | 0.0 | 0.0 | 0.0 | 0.0 | 0.0 |
| 255.0 | A | 1.8 | 0.1 | 0.1 | 0.0 | 0.0 | 0.0 |
| 257.7 | A | 0.0 | 0.0 | 0.0 | 0.0 | 0.0 | 0.2 |
| 272.2 | A | 0.0 | 0.0 | 0.0 | 0.0 | 0.0 | 0.0 |
| 285.5 | A | 0.0 | 0.0 | 0.3 | 0.0 | 0.0 | 0.0 |
| 294.2 | A | 0.0 | 0.0 | 0.0 | 0.2 | 0.0 | 0.1 |
| 304.7 | A | 0.1 | 0.0 | 1.0 | 0.0 | 0.0 | 0.0 |
| 343.7 | A | 0.0 | 0.0 | 0.0 | 0.4 | 0.0 | 0.2 |
| 350.7 | A | 0.7 | 0.1 | 0.0 | 0.0 | 0.0 | 0.0 |
| 403.8 | A | 0.0 | 0.0 | 0.0 | 0.0 | 0.0 | 0.4 |
| 436.6 | A | 0.1 | 0.3 | 0.0 | 0.0 | 0.2 | 0.0 |
| 462.2 | A | 0.0 | 0.0 | 0.0 | 0.1 | 0.0 | 0.1 |
| 499.8 | A | 1.4 | 0.0 | 0.3 | 0.0 | 0.0 | 0.0 |
| 619.7 | A | 0.0 | 0.0 | 0.0 | 0.1 | 0.0 | 0.0 |
| 631.9 | A | 0.8 | 0.4 | 0.3 | 0.0 | 0.0 | 0.0 |
| 680.6 | A | 0.2 | 2.5 | 0.5 | 0.0 | 0.1 | 0.0 |
| 748.4 | A | 0.0 | 0.0 | 0.0 | 0.0 | 0.0 | 0.0 |
| 1602.1 | A | 0.9 | 1.1 | 2.1 | 0.2 | 0.0 | 0.2 |
| 1605.5 | A | 0.5 | 2.2 | 3.7 | 0.2 | 0.0 | 0.0 |
| 1606.3 | A | 0.1 | 0.1 | 0.0 | 0.3 | 0.1 | 0.0 |
| 1607.0 | A | 0.8 | 1.9 | 3.6 | 0.2 | 0.3 | 0.0 |
| 1608.4 | A | 0.0 | 0.0 | 0.1 | 0.5 | 0.0 | 0.1 |
| 1609.1 | A | 0.4 | 0.6 | 0.9 | 0.0 | 0.1 | 0.1 |
| 1610.5 | A | 0.2 | 1.0 | 1.7 | 0.4 | 0.0 | 0.0 |
| 1610.7 | A | 0.0 | 0.2 | 0.4 | 0.7 | 0.0 | 0.0 |

The polar modes' values are for transverse waves, and a geometry that makes a longitudinal or an oblique wave would shift them.

The Raman tensors are static ones, which hold for a laser well below the crystal's electronic transitions. On its k-mesh, r²SCAN+rVV10 gives a gap of 2.05 eV and a smallest direct gap of 2.12 eV. The HSE06 run for the field gives a gap of 3.37 eV on its own mesh. The laser's 2.33 eV lies within the range of these gaps, so the light may be absorbed, and the scattering may be resonant or nearly so.

These gaps are only a guide to where absorption starts, since semilocal functionals tend to make gaps too small, a k-mesh can miss the band edges, and excitons are left out. The modes' frequencies and symmetries don't depend on the laser, but the strengths are those of scattering far from resonance, and a spectrum measured with this laser may have different ones.

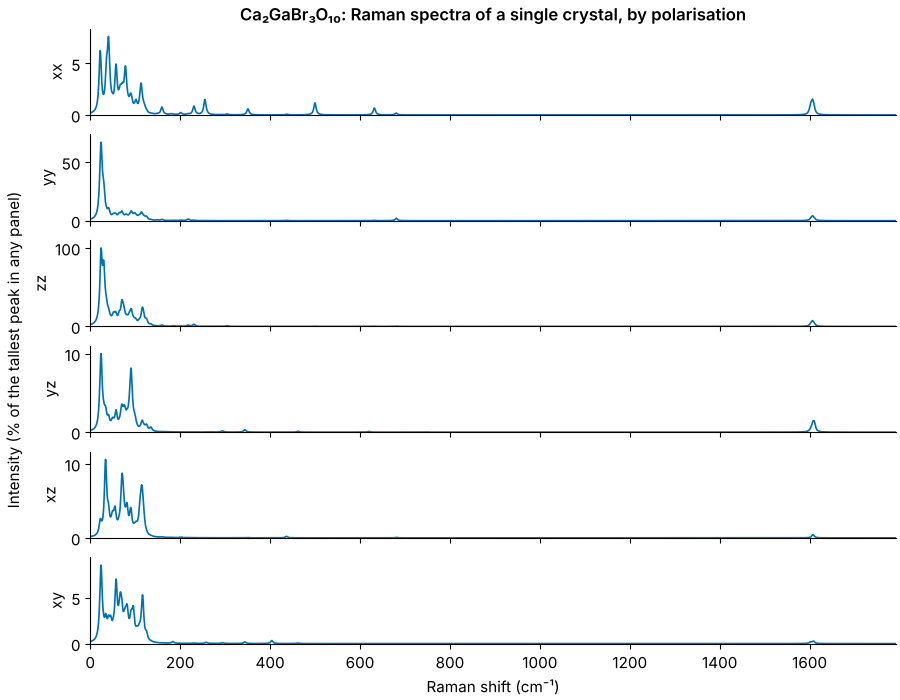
The Raman spectra of a single crystal of polymorph S15 of Ca2GaBr3O10 at 532 nm and 300 K, with resonance left out. Each panel's two letters are the Cartesian axes along which the incoming and the scattered light are polarised, and each has its own scale. Lines are drawn 6 cm⁻¹ wide.
